# The orderings of Y2Ti3Pb3H30 on framework F2

The nominal charges in Y2Ti3Pb3H30 are Y +3, Ti +4, Pb +4 and H -1. This lists ways in which its elements can be arranged on one framework, each relaxed, atoms and cell together. These energies come from a learned interatomic potential, not from DFT, and are for static structures at zero pressure.

Framework F2 was taken from state S11. In its cell of 38 atoms, Ti and Y share sites, which gives 10 arrangements. With the shared sites taken as alike it has space group P1, and 1 symmetry operations map the cell on itself. Symmetry leaves 10 distinct ones, and all were relaxed.

The mean cell, in Å and degrees: a 3.301, b 3.322, c 42.529, α 89.9, β 92.3, γ 90.1
Its other atoms, in fractional coordinates:
H 0.667 0.674 0.582
H 0.612 0.686 0.474
H 0.144 0.176 0.541
H 0.787 0.773 0.595
H 0.195 0.307 0.419
H 0.089 0.196 0.431
H 0.423 0.632 0.914
H 0.946 0.128 0.974
H 0.999 0.129 0.082
H 0.511 0.631 0.137
H 0.517 0.125 0.106
H 0.491 0.628 0.082
H 0.446 0.632 0.974
H 0.938 0.619 0.943
H 0.972 0.128 0.029
H 0.473 0.629 0.029
H 0.306 0.250 0.635
H 0.250 0.286 0.529
H 0.675 0.799 0.375
H 0.563 0.686 0.363
H 0.552 0.661 0.253
H 0.048 0.162 0.321
H 0.732 0.796 0.487
H 0.832 0.704 0.699
H 0.016 0.132 0.138
H 0.919 0.127 0.914
H 0.615 0.739 0.269
H 0.142 0.261 0.307
H 0.736 0.647 0.684
H 0.206 0.158 0.648
Pb 0.383 0.129 0.838
Pb 0.030 0.125 0.186
Pb 0.352 0.137 0.767
The shared sites:
1 0.909 0.629 0.888
2 0.959 0.629 0.001
3 0.484 0.128 0.058
4 0.995 0.634 0.113
5 0.431 0.138 0.945

Each line gives the elements on the shared sites in that order, the space group before relaxing if it isn't P1, the number of arrangements that symmetry makes the same as this one, the relaxed volume in Å³/atom, and the energy in meV per atom above the lowest state of Y2Ti3Pb3H30 that the search found. 

Y Ti Ti Ti Y, ×1, 12.15, +18.9
Ti Ti Ti Y Y, ×1, 12.19, +2.8
Ti Ti Y Ti Y, ×1, 12.36, +24.1
Ti Ti Y Y Ti, ×1, 12.37, +17.7
Y Ti Ti Y Ti, ×1, 12.11, +20.0
Y Ti Y Ti Ti, ×1, 12.19, +43.9
Ti Y Ti Ti Y, ×1, 12.38, +19.4
Y Y Ti Ti Ti, ×1, 12.24, +42.0
Ti Y Ti Y Ti, ×1, 12.40, +19.1
Ti Y Y Ti Ti, ×1, 12.47, +39.8

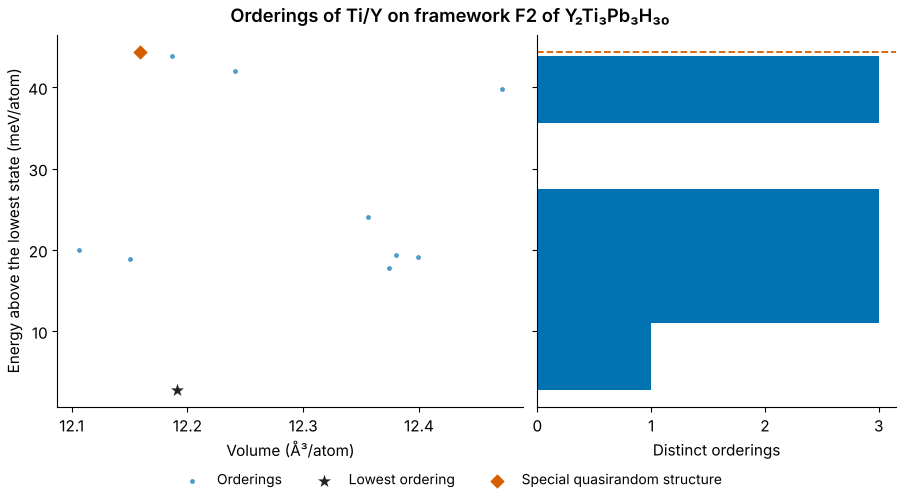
The 10 distinct orderings of Ti/Y in the 38-atom cell of framework F2 lie from +2.8 to +43.9 meV/atom once relaxed. The special quasirandom structure lies at +44.4. The mean over all arrangements is +24.8.
